# Field gradients at the nuclei: Li5H2NO2, polymorph S26

The nominal charges in Li5H2NO2 are Li +1, H +1, N -3 and O -2.

A nucleus with a spin above 1/2 isn't spherical, so its energy depends on its direction in the gradient of the electric field at its site. That gradient is a traceless tensor, zero at a cubic site, and comes mostly from the atom's own p and d electrons close to the nucleus. It is therefore a sensitive mark of how a site is bonded. Its principal values are ordered so that |Vxx| ≤ |Vyy| ≤ |Vzz|, and it is described by Vzz and the asymmetry η = |Vxx − Vyy|/|Vzz|. The sign of Vzz means little where η is near 1.

VASP finds the tensor from the all-electron density that the PAW method rebuilds inside each atom. The structures are held as they were relaxed in r²SCAN+rVV10, and the dispersion term, which hardly touches the density, is left out here. Each run is made in r²SCAN and again in LAK, a meta-GGA of another design, and the difference is the error bar. Each functional has its own zero of total energy, so the two energies can't be compared. The bar shows how far a value hangs on the functional, and leaves out the error of the structure, vibrations and spin–orbit coupling. Like atoms' values are averaged. A gradient under 0.005×10²¹ V/m² is within the numerical noise, and gets no η or coupling.

The coupling C_Q = eQVzz/h sets the levels of H = h C_Q [3Iz² − I(I + 1) + η(Ix² − Iy²)]/(4I(2I − 1)), whose transitions in no magnetic field are the lines of quadrupole resonance. Nuclear constants, which are inputs: ²H, spin 1, Q = 2.858 mb; ⁷Li, spin 3/2, Q = -40 mb; ¹⁴N, spin 1, Q = 20.44 mb; ¹⁷O, spin 5/2, Q = -25.6 mb.

Polymorph S26 has the space group P1 and 60 atoms in its cell.

For reference, Li2O and LiH2N are relaxed in the same way and put through the same calculation. They made up the lowest mixture of competing phases at 0 K in the learned potential of the structure search. DFT may favour another mixture, so a sample that split could hold other phases, with other spectra.

## Li5H2NO2, polymorph S26

Within 0.02 Å its space group is P1, and its cell of 60 atoms has these vectors in Å, which fix x, y and z: a₁ = (4.6268, -0.0016, -0.0002); a₂ = (2.2800, 6.9673, -0.0007); a₃ = (2.2970, 2.3227, 14.4397). Each atom's number in VASP's tables for this cell (a supercell has its own), its site and its fractional coordinates are:

```
  1 H1    0.90975 0.29617 0.45373
  2 H2    0.85349 0.84247 0.55800
  3 H3    0.08031 0.56309 0.44026
  4 H4    0.81252 0.55191 0.56281
  5 H5    0.77854 0.89759 0.42042
  6 H6    0.62561 0.40508 0.56232
  7 H7    0.75556 0.15507 0.42025
  8 H8    0.58269 0.12023 0.55800
  9 H9    0.43798 0.47648 0.44082
 10 H10   0.24046 0.25057 0.56027
 11 H11   0.60232 0.73396 0.45334
 12 H12   0.19378 0.70995 0.55909
 13 Li1   0.83462 0.60063 0.68933
 14 Li2   0.12802 0.39744 0.31483
 15 Li3   0.03303 0.78134 0.15595
 16 Li4   0.79016 0.54994 0.84514
 17 Li5   0.97008 0.75184 0.31186
 18 Li6   0.17670 0.44836 0.15849
 19 Li7   0.95602 0.21604 0.84788
 20 Li8   0.01809 0.26810 0.68817
 21 Li9   0.23924 0.49752 0.00193
 22 Li10  0.73983 0.49737 0.00124
 23 Li11  0.51506 0.27341 0.68949
 24 Li12  0.24189 0.00115 0.49429
 25 Li13  0.67642 0.44732 0.15681
 26 Li14  0.45589 0.21679 0.84553
 27 Li15  0.63623 0.37402 0.31225
 28 Li16  0.84871 0.10683 0.18096
 29 Li17  0.62391 0.88370 0.84447
 30 Li18  0.67619 0.93758 0.68717
 31 Li19  0.90416 0.16169 0.01000
 32 Li20  0.40632 0.16366 0.00252
 33 Li21  0.17861 0.94044 0.67884
 34 Li22  0.47633 0.72624 0.31468
 35 Li23  0.35627 0.11293 0.15842
 36 Li24  0.12484 0.88555 0.84106
 37 Li25  0.30159 0.06074 0.31787
 38 Li26  0.53217 0.77856 0.15831
 39 Li27  0.28997 0.55087 0.84450
 40 Li28  0.33238 0.60695 0.68637
 41 Li29  0.57260 0.83077 0.00176
 42 Li30  0.07284 0.83246 0.99947
 43 N1    0.70309 0.46381 0.60716
 44 N2    0.27481 0.53505 0.39594
 45 N3    0.38030 0.13511 0.59913
 46 N4    0.94534 0.20260 0.40760
 47 N5    0.02987 0.79888 0.59869
 48 N6    0.59703 0.85884 0.40762
 49 O1    0.38144 0.64023 0.07569
 50 O2    0.59775 0.35891 0.92014
 51 O3    0.15042 0.41190 0.76328
 52 O4    0.82792 0.58729 0.23745
 53 O5    0.04462 0.30872 0.07861
 54 O6    0.26762 0.02496 0.91971
 55 O7    0.82139 0.07740 0.76082
 56 O8    0.46992 0.26454 0.23421
 57 O9    0.71698 0.96982 0.07805
 58 O10   0.93245 0.69257 0.91856
 59 O11   0.48136 0.74770 0.76028
 60 O12   0.18931 0.91217 0.23396
```

| Site | Atoms in the cell | Neighbours (within 1.2 times either atom's nearest, as they are or scaled by covalent radii, with no atom but hydrogen between; a cation among anions lists only those) |
| --- | --- | --- |
| H1 | 1 | 1 N at 1.02 Å |
| H2 | 1 | 1 N at 1.02 Å |
| H3 | 1 | 1 N at 1.02 Å |
| H4 | 1 | 1 N at 1.02 Å |
| H5 | 1 | 1 N at 1.02 Å |
| H6 | 1 | 1 N at 1.02 Å |
| H7 | 1 | 1 N at 1.02 Å |
| H8 | 1 | 1 N at 1.02 Å |
| H9 | 1 | 1 N at 1.02 Å |
| H10 | 1 | 1 N at 1.02 Å |
| H11 | 1 | 1 N at 1.02 Å |
| H12 | 1 | 1 N at 1.02 Å |
| Li1 | 1 | 2 O at 1.94–1.97 Å; 2 N at 1.99–2.10 Å |
| Li2 | 1 | 2 O at 1.95–1.96 Å; 2 N at 2.02–2.06 Å |
| Li3 | 1 | 4 O at 1.98–2.05 Å |
| Li4 | 1 | 4 O at 1.95–2.07 Å |
| Li5 | 1 | 2 O at 1.89–2.08 Å; 2 N at 2.11 Å |
| Li6 | 1 | 4 O at 1.91–2.04 Å |
| Li7 | 1 | 4 O at 1.95–2.06 Å |
| Li8 | 1 | 2 O at 1.95–1.96 Å; 2 N at 2.05–2.07 Å |
| Li9 | 1 | 4 O at 1.95–2.04 Å |
| Li10 | 1 | 4 O at 1.97–2.03 Å |
| Li11 | 1 | 2 O at 1.95–1.97 Å; 2 N at 1.99–2.10 Å |
| Li12 | 1 | 4 N at 2.06–2.25 Å |
| Li13 | 1 | 4 O at 1.97–2.04 Å |
| Li14 | 1 | 4 O at 1.95–2.06 Å |
| Li15 | 1 | 2 O at 1.90–2.08 Å; 2 N at 2.10 Å |
| Li16 | 1 | 4 O at 1.92–2.23 Å |
| Li17 | 1 | 4 O at 1.96–2.04 Å |
| Li18 | 1 | 2 O at 1.95 Å; 2 N at 2.06 Å |
| Li19 | 1 | 4 O at 1.92–2.10 Å |
| Li20 | 1 | 4 O at 1.98–2.02 Å |
| Li21 | 1 | 2 O at 2.01 Å; 2 N at 2.03 Å |
| Li22 | 1 | 2 O at 1.94–1.96 Å; 2 N at 2.02–2.06 Å |
| Li23 | 1 | 4 O at 1.95–2.03 Å |
| Li24 | 1 | 4 O at 1.98–2.00 Å |
| Li25 | 1 | 2 O at 2.02 Å; 2 N at 2.09 Å |
| Li26 | 1 | 4 O at 1.91–2.05 Å |
| Li27 | 1 | 4 O at 1.96–2.04 Å |
| Li28 | 1 | 2 O at 1.96 Å; 2 N at 2.04–2.06 Å |
| Li29 | 1 | 4 O at 1.95–2.03 Å |
| Li30 | 1 | 4 O at 1.98–2.01 Å |
| N1 | 1 | 2 H at 1.02 Å; 4 Li at 1.99–2.05 Å |
| N2 | 1 | 2 H at 1.02 Å; 4 Li at 2.02–2.11 Å |
| N3 | 1 | 2 H at 1.02 Å; 5 Li at 2.03–2.25 Å |
| N4 | 1 | 2 H at 1.02 Å; 4 Li at 2.06–2.10 Å |
| N5 | 1 | 2 H at 1.02 Å; 5 Li at 2.03–2.25 Å |
| N6 | 1 | 2 H at 1.02 Å; 4 Li at 2.06–2.11 Å |
| O1 | 1 | 8 Li at 1.95–2.05 Å |
| O2 | 1 | 8 Li at 1.95–2.10 Å |
| O3 | 1 | 8 Li at 1.95–2.05 Å |
| O4 | 1 | 8 Li at 1.96–2.08 Å |
| O5 | 1 | 8 Li at 1.92–2.20 Å |
| O6 | 1 | 8 Li at 1.95–2.10 Å |
| O7 | 1 | 8 Li at 1.95–2.06 Å |
| O8 | 1 | 7 Li at 1.90–2.02 Å |
| O9 | 1 | 8 Li at 1.92–2.23 Å |
| O10 | 1 | 8 Li at 1.95–2.04 Å |
| O11 | 1 | 8 Li at 1.94–2.07 Å |
| O12 | 1 | 7 Li at 1.89–2.02 Å |

The main run is in r²SCAN, on a 5×4×2 mesh of k-points. Its settings, its last cycles and its gradients are:

```
ENCUT = 600
LASPH = True
EDIFF = 1.2e-05
ISMEAR = 0
SIGMA = 0.03
METAGGA = R2SCAN
LEFG = True

       N       E                     dE             d eps       ncg     rms          rms(c)
DAV:   9    -0.376901672772E+03   -0.24149E-04   -0.19677E-04  9448   0.528E-02    0.300E-02
DAV:  10    -0.376901659247E+03    0.13525E-04   -0.56327E-05  9024   0.598E-02    0.103E-02
DAV:  11    -0.376901666284E+03   -0.70373E-05   -0.15607E-05  6240   0.225E-02
   1 F= -.37690167E+03 E0= -.37690167E+03  d E =-.727149E-11

Electric field gradients (V/A^2)
---------------------------------------------------------------------
 ion       V_xx      V_yy      V_zz      V_xy      V_xz      V_yz
---------------------------------------------------------------------
   1     -15.673    11.619     4.054     7.436     4.862    27.813
   2      16.030   -15.464    -0.567   -11.037    23.960    -4.851
   3      12.071   -16.269     4.198   -13.774   -24.701     9.876
   4       0.907    -5.380     4.473    18.960   -19.653   -16.545
   5      29.894   -13.183   -16.711    16.271     9.248     1.450
   6       0.305    -5.242     4.937    18.809    19.567    16.919
   7      29.858   -13.131   -16.727    16.362    -9.135    -1.440
   8      15.904   -15.688    -0.216   -10.590   -24.233     4.641
   9      11.369   -16.115     4.746   -13.870    24.742   -10.272
  10      -5.454     7.102    -1.649   -18.686    11.937   -20.031
  11     -15.672    12.037     3.635     7.477    -4.824   -27.755
  12      -5.828     6.926    -1.098   -18.330   -11.945    20.261
  13      -0.332    -0.118     0.449     1.107     0.511     0.372
  14      -0.084     0.339    -0.255     0.652    -0.370    -0.198
  15      -0.358    -0.030     0.388    -0.056    -0.318    -0.196
  16      -0.216    -0.254     0.469    -0.887     0.143    -0.144
  17      -0.609     0.232     0.377    -1.197     1.409     0.191
  18      -0.040    -0.147     0.188     0.564    -0.387    -0.090
  19      -0.076    -0.138     0.214     1.063     0.023     0.030
  20      -0.281     0.241     0.040    -1.036    -0.789     0.739
  21      -0.166    -0.166     0.332    -0.735     0.093    -0.060
  22      -0.197    -0.212     0.409     0.612    -0.125    -0.015
  23      -0.332    -0.112     0.444     1.077    -0.475    -0.416
  24       0.291     0.926    -1.218     1.852     0.022    -0.009
  25      -0.382    -0.032     0.414    -0.162     0.263     0.204
  26      -0.160    -0.260     0.420    -0.902    -0.065     0.122
  27      -0.604     0.215     0.389    -1.172    -1.392    -0.186
  28      -0.319    -0.087     0.406     2.784     0.075     0.100
  29      -0.199    -0.120     0.320     0.805    -0.017    -0.021
  30      -0.330    -0.403     0.732    -1.610    -0.042    -0.018
  31       0.044    -0.191     0.147    -1.662     0.029    -0.020
  32      -0.132    -0.240     0.372     0.570    -0.052     0.030
  33       0.153     0.794    -0.947     0.142     0.021     0.009
  34      -0.077     0.341    -0.265     0.667     0.345     0.207
  35       0.213    -0.717     0.504    -0.691     0.021    -0.036
  36      -0.042    -0.062     0.103    -0.342    -0.011     0.031
  37       0.208     0.225    -0.433    -0.703     0.015     0.020
  38      -0.044    -0.121     0.165     0.576     0.443     0.140
  39      -0.102    -0.223     0.326     0.694    -0.064    -0.119
  40      -0.304     0.241     0.063    -0.855     0.742    -0.748
  41      -0.180    -0.149     0.329    -0.732    -0.001     0.037
  42      -0.154    -0.158     0.312     0.415     0.102     0.000
  43       7.599   -17.737    10.138    68.990    -0.184     0.563
  44      48.573   -61.954    13.382   -53.999     0.008    -0.651
  45      23.104   -16.050    -7.053   -58.009   -20.459   -24.904
  46      23.684    -2.806   -20.878    47.582    -5.401    48.818
  47      22.612   -15.761    -6.851   -58.241    19.479    25.306
  48      23.660    -2.155   -21.505    47.502     5.509   -48.476
  49       2.528    -0.925    -1.604     0.287     0.670     0.079
  50      -0.441     0.615    -0.174    -0.898     1.344    -2.325
  51       1.221     2.143    -3.365    -1.811    -0.827    -1.514
  52      -2.792     1.750     1.042    10.811    -0.041     0.060
  53      -1.919     0.656     1.263    -2.788    -5.712    -3.098
  54       0.195    -0.038    -0.157    -0.813    -0.066     3.106
  55       1.203    -0.125    -1.077    -0.487    -4.284     4.334
  56       1.603    -0.426    -1.177     3.208    -4.573    -2.957
  57      -1.836     0.567     1.270    -2.349     6.024     4.376
  58       0.335     0.717    -1.051    -0.359    -0.302    -1.434
  59       1.067     0.205    -1.272    -0.309     4.760    -4.307
  60       1.721    -0.611    -1.110     3.662     4.863     3.819
```

For an error bar it is repeated in LAK, on a 5×4×2 mesh of k-points. Its settings, its last cycles and its gradients are:

```
ENCUT = 600
LASPH = True
EDIFF = 1.2e-05
ISMEAR = 0
SIGMA = 0.03
METAGGA = LAK
LEFG = True

       N       E                     dE             d eps       ncg     rms          rms(c)
DAV:   9    -0.357156864067E+03   -0.11774E-03   -0.34681E-04  9776   0.798E-02    0.365E-02
DAV:  10    -0.357156837910E+03    0.26157E-04   -0.10235E-04  9320   0.727E-02    0.150E-02
DAV:  11    -0.357156839956E+03   -0.20455E-05   -0.31502E-05  7200   0.254E-02
   1 F= -.35715684E+03 E0= -.35715684E+03  d E =-.352932E-30

Electric field gradients (V/A^2)
---------------------------------------------------------------------
 ion       V_xx      V_yy      V_zz      V_xy      V_xz      V_yz
---------------------------------------------------------------------
   1     -15.901    11.798     4.103     7.597     4.899    28.302
   2      16.342   -15.768    -0.574   -11.280    24.362    -4.905
   3      12.340   -16.589     4.248   -14.083   -25.059    10.035
   4       0.936    -5.444     4.508    19.351   -19.930   -16.796
   5      30.411   -13.404   -17.007    16.603     9.457     1.417
   6       0.325    -5.304     4.979    19.196    19.844    17.179
   7      30.378   -13.354   -17.024    16.695    -9.334    -1.405
   8      16.212   -15.998    -0.214   -10.827   -24.638     4.692
   9      11.625   -16.433     4.808   -14.176    25.102   -10.436
  10      -5.482     7.206    -1.724   -19.046    12.071   -20.333
  11     -15.903    12.223     3.680     7.641    -4.860   -28.240
  12      -5.866     7.026    -1.160   -18.682   -12.077    20.573
  13      -0.383    -0.120     0.503     1.244     0.549     0.396
  14      -0.113     0.376    -0.262     0.750    -0.423    -0.238
  15      -0.386    -0.012     0.398    -0.038    -0.352    -0.252
  16      -0.247    -0.265     0.512    -1.005     0.173    -0.178
  17      -0.689     0.282     0.407    -1.325     1.557     0.189
  18      -0.063    -0.134     0.196     0.622    -0.421    -0.134
  19      -0.115    -0.154     0.268     1.206     0.035     0.038
  20      -0.330     0.265     0.065    -1.198    -0.900     0.842
  21      -0.196    -0.168     0.365    -0.831     0.110    -0.077
  22      -0.226    -0.215     0.441     0.686    -0.138    -0.018
  23      -0.387    -0.116     0.503     1.212    -0.509    -0.444
  24       0.376     0.981    -1.357     1.956     0.028    -0.008
  25      -0.409    -0.013     0.423    -0.160     0.287     0.260
  26      -0.196    -0.278     0.473    -1.021    -0.086     0.149
  27      -0.681     0.273     0.408    -1.299    -1.542    -0.182
  28      -0.352    -0.077     0.429     3.146     0.071     0.103
  29      -0.235    -0.122     0.357     0.911    -0.020    -0.023
  30      -0.390    -0.440     0.830    -1.840    -0.046    -0.019
  31      -0.012    -0.245     0.257    -1.891     0.030    -0.028
  32      -0.152    -0.241     0.393     0.633    -0.059     0.034
  33       0.135     0.846    -0.981     0.171     0.021     0.010
  34      -0.102     0.382    -0.280     0.767     0.394     0.245
  35       0.214    -0.761     0.547    -0.766     0.023    -0.043
  36      -0.063    -0.054     0.117    -0.371    -0.010     0.034
  37       0.311     0.200    -0.512    -0.807     0.017     0.025
  38      -0.067    -0.102     0.169     0.633     0.485     0.195
  39      -0.132    -0.236     0.368     0.781    -0.084    -0.141
  40      -0.350     0.269     0.081    -0.991     0.839    -0.849
  41      -0.213    -0.151     0.364    -0.825    -0.002     0.046
  42      -0.179    -0.155     0.334     0.461     0.110    -0.001
  43       7.242   -18.245    11.003    69.320    -0.209     0.560
  44      48.217   -62.496    14.280   -53.923    -0.008    -0.671
  45      22.988   -16.517    -6.471   -58.275   -20.798   -25.530
  46      24.215    -3.330   -20.885    47.462    -5.663    49.549
  47      22.505   -16.233    -6.272   -58.507    19.830    25.908
  48      24.193    -2.658   -21.534    47.375     5.770   -49.212
  49       2.463    -0.867    -1.596     0.251     0.623     0.066
  50      -0.464     0.708    -0.244    -0.901     1.278    -2.299
  51       1.209     2.200    -3.408    -1.782    -0.817    -1.488
  52      -2.566     1.510     1.055    10.601    -0.047     0.055
  53      -1.865     0.760     1.105    -2.687    -5.550    -2.993
  54       0.183     0.036    -0.219    -0.819    -0.095     3.030
  55       1.171    -0.152    -1.019    -0.447    -4.167     4.297
  56       1.389    -0.364    -1.025     2.808    -4.186    -3.253
  57      -1.755     0.664     1.090    -2.286     5.808     4.159
  58       0.376     0.756    -1.132    -0.396    -0.271    -1.408
  59       1.006     0.175    -1.181    -0.283     4.606    -4.270
  60       1.541    -0.531    -1.009     3.248     4.435     4.076
```

At N2, atom 44 of the table, the tensor's principal values are 13.38, 70.58 and -83.96 V/Å². As 1 V/Å² is 10²⁰ V/m², Vzz = -8.396×10²¹ V/m², and η = |1.338 − (7.058)|/8.396 = 0.68. Its coupling is C_Q = eQVzz/h = 0.02418 × (20.44) × (-8.396) = -4.150 MHz.

| Site | Atoms | Vzz (10²¹ V/m²) | η |
| --- | --- | --- | --- |
| H1 | 1 | +3.737 ± 0.063 | 0.11 ± <0.01 |
| H2 | 1 | +3.581 ± 0.064 | 0.13 ± <0.01 |
| H3 | 1 | +3.837 ± 0.065 | 0.14 ± <0.01 |
| H4 | 1 | +3.717 ± 0.061 | 0.15 ± <0.01 |
| H5 | 1 | +3.694 ± 0.068 | 0.08 ± <0.01 |
| H6 | 1 | +3.725 ± 0.061 | 0.15 ± <0.01 |
| H7 | 1 | +3.693 ± 0.068 | 0.08 ± <0.01 |
| H8 | 1 | +3.587 ± 0.064 | 0.13 ± <0.01 |
| H9 | 1 | +3.845 ± 0.065 | 0.14 ± <0.01 |
| H10 | 1 | +3.521 ± 0.056 | 0.12 ± <0.01 |
| H11 | 1 | +3.737 ± 0.063 | 0.10 ± <0.01 |
| H12 | 1 | +3.514 ± 0.056 | 0.12 ± <0.01 |
| Li1 | 1 | -0.135 ± 0.017 | 0.97 ± 0.04 |
| Li2 | 1 | +0.094 ± 0.013 | 0.42 ± 0.01 |
| Li3 | 1 | +0.055 ± 0.006 | 0.84 ± 0.03 |
| Li4 | 1 | -0.112 ± 0.014 | 0.40 ± 0.04 |
| Li5 | 1 | -0.213 ± 0.022 | 0.55 ± 0.01 |
| Li6 | 1 | +0.071 ± 0.008 | 0.98 ± 0.07 |
| Li7 | 1 | -0.117 ± 0.017 | 0.64 ± 0.03 |
| Li8 | 1 | +0.173 ± 0.025 | 0.31 ± 0.02 |
| Li9 | 1 | -0.090 ± 0.011 | 0.36 ± 0.03 |
| Li10 | 1 | -0.082 ± 0.009 | 0.24 ± <0.01 |
| Li11 | 1 | +0.131 ± 0.016 | 0.99 ± 0.03 |
| Li12 | 1 | +0.249 ± 0.017 | 0.03 ± <0.01 |
| Li13 | 1 | -0.055 ± 0.004 | 0.94 ± 0.03 |
| Li14 | 1 | -0.111 ± 0.015 | 0.34 ± 0.02 |
| Li15 | 1 | -0.209 ± 0.022 | 0.56 ± 0.01 |
| Li16 | 1 | -0.299 ± 0.037 | 0.73 ± 0.02 |
| Li17 | 1 | -0.097 ± 0.013 | 0.34 ± 0.01 |
| Li18 | 1 | -0.198 ± 0.028 | 0.26 ± <0.01 |
| Li19 | 1 | -0.174 ± 0.028 | 0.83 ± 0.08 |
| Li20 | 1 | -0.076 ± 0.007 | 0.05 ± 0.02 |
| Li21 | 1 | -0.095 ± 0.003 | 0.74 ± 0.06 |
| Li22 | 1 | +0.095 ± 0.014 | 0.37 ± 0.01 |
| Li23 | 1 | -0.109 ± 0.010 | 0.10 ± <0.01 |
| Li24 | 1 | -0.039 ± 0.004 | 0.50 ± 0.02 |
| Li25 | 1 | +0.092 ± 0.014 | 0.08 ± 0.01 |
| Li26 | 1 | +0.079 ± 0.010 | 0.81 ± 0.07 |
| Li27 | 1 | -0.086 ± 0.011 | 0.38 ± 0.02 |
| Li28 | 1 | +0.158 ± 0.023 | 0.24 ± 0.01 |
| Li29 | 1 | -0.090 ± 0.011 | 0.27 ± 0.01 |
| Li30 | 1 | -0.058 ± 0.006 | 0.27 ± 0.02 |
| N1 | 1 | -7.522 ± 0.077 | 0.73 ± 0.02 |
| N2 | 1 | -8.396 ± 0.046 | 0.68 ± 0.02 |
| N3 | 1 | -7.331 ± 0.093 | 0.77 ± 0.02 |
| N4 | 1 | -7.494 ± 0.087 | 0.83 ± 0.02 |
| N5 | 1 | -7.324 ± 0.092 | 0.77 ± 0.02 |
| N6 | 1 | -7.463 ± 0.087 | 0.84 ± 0.02 |
| O1 | 1 | +0.266 ± 0.008 | 0.29 ± 0.03 |
| O2 | 1 | +0.324 ± 0.004 | 0.41 ± 0.01 |
| O3 | 1 | -0.407 ± 0.001 | 0.78 ± <0.01 |
| O4 | 1 | -1.157 ± 0.024 | 0.82 ± 0.01 |
| O5 | 1 | -0.817 ± 0.023 | 0.41 ± 0.02 |
| O6 | 1 | -0.328 ± 0.008 | 0.91 ± 0.02 |
| O7 | 1 | -0.624 ± 0.011 | 0.99 ± 0.01 |
| O8 | 1 | +0.740 ± 0.043 | 0.26 ± 0.05 |
| O9 | 1 | -0.877 ± 0.032 | 0.55 ± 0.03 |
| O10 | 1 | -0.194 ± 0.002 | 0.59 ± 0.01 |
| O11 | 1 | -0.667 ± 0.016 | 0.92 ± <0.01 |
| O12 | 1 | +0.841 ± 0.047 | 0.22 ± 0.08 |

| Site | Nucleus | C_Q (MHz) | Lines with no applied or hyperfine field (MHz) |
| --- | --- | --- | --- |
| H1 | ²H | +0.258 ± 0.004 | 0.187, 0.200 |
| H2 | ²H | +0.247 ± 0.004 | 0.177, 0.194 |
| H3 | ²H | +0.265 ± 0.004 | 0.190, 0.208 |
| H4 | ²H | +0.257 ± 0.004 | 0.183, 0.203 |
| H5 | ²H | +0.255 ± 0.005 | 0.186, 0.197 |
| H6 | ²H | +0.257 ± 0.004 | 0.183, 0.203 |
| H7 | ²H | +0.255 ± 0.005 | 0.186, 0.197 |
| H8 | ²H | +0.248 ± 0.004 | 0.178, 0.194 |
| H9 | ²H | +0.266 ± 0.004 | 0.190, 0.209 |
| H10 | ²H | +0.243 ± 0.004 | 0.175, 0.190 |
| H11 | ²H | +0.258 ± 0.004 | 0.187, 0.200 |
| H12 | ²H | +0.243 ± 0.004 | 0.175, 0.190 |
| Li1 | ⁷Li | +0.130 ± 0.016 | 0.075 |
| Li2 | ⁷Li | -0.090 ± 0.013 | 0.047 |
| Li3 | ⁷Li | -0.053 ± 0.006 | 0.030 |
| Li4 | ⁷Li | +0.109 ± 0.013 | 0.056 |
| Li5 | ⁷Li | +0.206 ± 0.022 | 0.108 |
| Li6 | ⁷Li | -0.069 ± 0.008 | 0.040 |
| Li7 | ⁷Li | +0.113 ± 0.016 | 0.060 |
| Li8 | ⁷Li | -0.167 ± 0.024 | 0.085 |
| Li9 | ⁷Li | +0.087 ± 0.011 | 0.045 |
| Li10 | ⁷Li | +0.079 ± 0.009 | 0.040 |
| Li11 | ⁷Li | -0.127 ± 0.016 | 0.073 |
| Li12 | ⁷Li | -0.241 ± 0.016 | 0.120 |
| Li13 | ⁷Li | +0.053 ± 0.004 | 0.030 |
| Li14 | ⁷Li | +0.108 ± 0.014 | 0.055 |
| Li15 | ⁷Li | +0.203 ± 0.022 | 0.106 |
| Li16 | ⁷Li | +0.289 ± 0.036 | 0.157 |
| Li17 | ⁷Li | +0.093 ± 0.012 | 0.048 |
| Li18 | ⁷Li | +0.191 ± 0.027 | 0.097 |
| Li19 | ⁷Li | +0.168 ± 0.027 | 0.093 |
| Li20 | ⁷Li | +0.074 ± 0.007 | 0.037 |
| Li21 | ⁷Li | +0.092 ± 0.003 | 0.050 |
| Li22 | ⁷Li | -0.092 ± 0.013 | 0.047 |
| Li23 | ⁷Li | +0.105 ± 0.009 | 0.053 |
| Li24 | ⁷Li | +0.038 ± 0.003 | 0.020 |
| Li25 | ⁷Li | -0.089 ± 0.014 | 0.045 |
| Li26 | ⁷Li | -0.076 ± 0.009 | 0.042 |
| Li27 | ⁷Li | +0.083 ± 0.010 | 0.043 |
| Li28 | ⁷Li | -0.153 ± 0.022 | 0.077 |
| Li29 | ⁷Li | +0.087 ± 0.011 | 0.044 |
| Li30 | ⁷Li | +0.056 ± 0.006 | 0.028 |
| N1 | ¹⁴N | -3.72 ± 0.04 | 2.11, 3.47 |
| N2 | ¹⁴N | -4.15 ± 0.02 | 2.41, 3.82 |
| N3 | ¹⁴N | -3.62 ± 0.05 | 2.02, 3.41 |
| N4 | ¹⁴N | -3.70 ± 0.04 | 2.01, 3.55 |
| N5 | ¹⁴N | -3.62 ± 0.05 | 2.02, 3.41 |
| N6 | ¹⁴N | -3.69 ± 0.04 | 2.00, 3.54 |
| O1 | ¹⁷O | -0.165 ± 0.005 | 0.027, 0.049 |
| O2 | ¹⁷O | -0.201 ± 0.002 | 0.035, 0.058 |
| O3 | ¹⁷O | +0.252 ± 0.001 | 0.057, 0.069 |
| O4 | ¹⁷O | +0.716 ± 0.015 | 0.168, 0.195 |
| O5 | ¹⁷O | +0.506 ± 0.015 | 0.089, 0.147 |
| O6 | ¹⁷O | +0.203 ± 0.005 | 0.051, 0.055 |
| O7 | ¹⁷O | +0.386 ± 0.007 | 0.101, 0.102 |
| O8 | ¹⁷O | -0.458 ± 0.027 | 0.074, 0.136 |
| O9 | ¹⁷O | +0.543 ± 0.020 | 0.105, 0.155 |
| O10 | ¹⁷O | +0.120 ± 0.002 | 0.024, 0.034 |
| O11 | ¹⁷O | +0.413 ± 0.010 | 0.103, 0.111 |
| O12 | ¹⁷O | -0.521 ± 0.029 | 0.082, 0.155 |

## Li2O, a competing phase

Within 0.02 Å its space group is Fm-3m, and its cell of 3 atoms has these vectors in Å, which fix x, y and z: a₁ = (0.0000, 2.2863, 2.2863); a₂ = (2.2863, 0.0000, 2.2863); a₃ = (2.2863, 2.2863, 0.0000). Each atom's number in VASP's tables for this cell (a supercell has its own), its site and its fractional coordinates are:

```
  1 Li1   0.75000 0.75000 0.75000
  2 Li1   0.25000 0.25000 0.25000
  3 O1    0.00000 0.00000 0.00000
```

| Site | Atoms in the cell | Neighbours (within 1.2 times either atom's nearest, as they are or scaled by covalent radii, with no atom but hydrogen between; a cation among anions lists only those) |
| --- | --- | --- |
| Li1 | 2 | 4 O at 1.98 Å |
| O1 | 1 | 8 Li at 1.98 Å |

The main run is in r²SCAN, on a 9×9×9 mesh of k-points. Its settings, its last cycles and its gradients are:

```
ENCUT = 600
LASPH = True
EDIFF = 6e-07
ISMEAR = 0
SIGMA = 0.03
METAGGA = R2SCAN
LEFG = True

       N       E                     dE             d eps       ncg     rms          rms(c)
DAV:   6    -0.202666441108E+02   -0.23885E-05   -0.97969E-08  1328   0.261E-03    0.467E-04
DAV:   7    -0.202666462395E+02   -0.21287E-05   -0.18595E-08   640   0.143E-03    0.129E-04
DAV:   8    -0.202666464554E+02   -0.21591E-06   -0.39023E-09   704   0.107E-03
   1 F= -.20266646E+02 E0= -.20266646E+02  d E =-.140459E-50

Electric field gradients (V/A^2)
---------------------------------------------------------------------
 ion       V_xx      V_yy      V_zz      V_xy      V_xz      V_yz
---------------------------------------------------------------------
   1       0.000     0.000    -0.000    -0.004    -0.004    -0.004
   2       0.000     0.000    -0.000    -0.004    -0.004    -0.004
   3       0.000     0.000    -0.000     0.002     0.002     0.002
```

For an error bar it is repeated in LAK, on a 9×9×9 mesh of k-points. Its settings, its last cycles and its gradients are:

```
ENCUT = 600
LASPH = True
EDIFF = 6e-07
ISMEAR = 0
SIGMA = 0.03
METAGGA = LAK
LEFG = True

       N       E                     dE             d eps       ncg     rms          rms(c)
DAV:   5    -0.189641937057E+02   -0.32205E-05   -0.22023E-04  1504   0.132E-01    0.237E-02
DAV:   6    -0.189641998381E+02   -0.61325E-05   -0.10612E-04  1520   0.818E-02    0.601E-03
DAV:   7    -0.189641993973E+02    0.44080E-06   -0.53017E-06  1456   0.169E-02
   1 F= -.18964199E+02 E0= -.18964199E+02  d E =-.441961E-28

Electric field gradients (V/A^2)
---------------------------------------------------------------------
 ion       V_xx      V_yy      V_zz      V_xy      V_xz      V_yz
---------------------------------------------------------------------
   1       0.000     0.000    -0.000    -0.004    -0.004    -0.004
   2       0.000     0.000    -0.000    -0.004    -0.004    -0.004
   3       0.000     0.000    -0.000     0.002     0.002     0.002
```

Every gradient is under 0.005×10²¹ V/m², which is the numerical noise.

| Site | Atoms | Vzz (10²¹ V/m²) | η |
| --- | --- | --- | --- |
| Li1 | 2 | -0.001 ± <0.001 | none |
| O1 | 1 | +0.000 ± <0.001 | none |

## LiH2N, a competing phase

Within 0.02 Å its space group is I-4, and its cell of 16 atoms has these vectors in Å, which fix x, y and z: a₁ = (-4.9128, 0.0000, 0.0000); a₂ = (0.0000, 4.9128, 0.0000); a₃ = (2.4564, -2.4564, -5.1060). Each atom's number in VASP's tables for this cell (a supercell has its own), its site and its fractional coordinates are:

```
  1 H1    0.45542 0.04489 0.75218
  2 H1    0.29271 0.54458 0.24782
  3 H1    0.95511 0.70323 0.24782
  4 H1    0.29677 0.70729 0.75218
  5 H2    0.71121 0.33474 0.88326
  6 H2    0.17205 0.54852 0.88327
  7 H2    0.66526 0.82795 0.11674
  8 H2    0.45148 0.28879 0.11674
  9 Li1   0.00000 0.00000 0.00000
 10 Li2   0.75659 0.75659 0.51319
 11 Li2   0.24341 0.24341 0.48681
 12 Li3   0.75000 0.25000 0.50000
 13 N1    0.09955 0.61112 0.73310
 14 N1    0.87803 0.90045 0.26691
 15 N1    0.38888 0.36646 0.26691
 16 N1    0.63354 0.12197 0.73310
```

| Site | Atoms in the cell | Neighbours (within 1.2 times either atom's nearest, as they are or scaled by covalent radii, with no atom but hydrogen between; a cation among anions lists only those) |
| --- | --- | --- |
| H1 | 4 | 1 N at 1.02 Å |
| H2 | 4 | 1 N at 1.02 Å |
| Li1 | 1 | 4 N at 2.18 Å |
| Li2 | 2 | 4 N at 2.04–2.18 Å |
| Li3 | 1 | 4 N at 2.04 Å |
| N1 | 4 | 2 H at 1.02 Å; 4 Li at 2.04–2.18 Å |

The main run is in r²SCAN, on a 5×5×5 mesh of k-points. Its settings, its last cycles and its gradients are:

```
ENCUT = 600
LASPH = True
EDIFF = 3.2e-06
ISMEAR = 0
SIGMA = 0.03
METAGGA = R2SCAN
LEFG = True

       N       E                     dE             d eps       ncg     rms          rms(c)
DAV:   6    -0.899789602129E+02   -0.13186E-04   -0.34833E-06  1688   0.139E-02    0.348E-03
DAV:   7    -0.899789554371E+02    0.47758E-05   -0.48969E-07  1304   0.897E-03    0.789E-04
DAV:   8    -0.899789562246E+02   -0.78759E-06   -0.17548E-07  1084   0.536E-03
   1 F= -.89978956E+02 E0= -.89978956E+02  d E =-.291919E-28

Electric field gradients (V/A^2)
---------------------------------------------------------------------
 ion       V_xx      V_yy      V_zz      V_xy      V_xz      V_yz
---------------------------------------------------------------------
   1      26.493    -8.398   -18.094   -22.359    -4.763     0.276
   2      -8.398    26.492   -18.094    22.360     0.278     4.763
   3      -8.398    26.493   -18.095    22.360    -0.276    -4.766
   4      26.492    -8.398   -18.094   -22.359     4.766    -0.277
   5     -16.988     5.198    11.790    -2.356     0.338   -28.272
   6     -16.986     5.196    11.790    -2.356    -0.337    28.272
   7       5.197   -16.988    11.791     2.356    28.272     0.338
   8       5.197   -16.986    11.789     2.357   -28.272    -0.339
   9       0.455     0.455    -0.910     0.001     0.004    -0.004
  10       0.929    -0.780    -0.148    -0.379    -0.001     0.001
  11      -0.780     0.929    -0.148     0.380    -0.002     0.001
  12      -0.687    -0.687     1.374     0.000    -0.004     0.005
  13      16.650    -4.570   -12.080   -47.623     1.961    50.989
  14      -4.571    16.650   -12.079    47.623    50.989    -1.961
  15      -4.571    16.650   -12.079    47.623   -50.989     1.958
  16      16.650    -4.571   -12.079   -47.623    -1.959   -50.989
```

For an error bar it is repeated in LAK, on a 5×5×5 mesh of k-points. Its settings, its last cycles and its gradients are:

```
ENCUT = 600
LASPH = True
EDIFF = 3.2e-06
ISMEAR = 0
SIGMA = 0.03
METAGGA = LAK
LEFG = True

       N       E                     dE             d eps       ncg     rms          rms(c)
DAV:   7    -0.872405377567E+02   -0.21071E-04   -0.99692E-07  1380   0.109E-02    0.235E-03
DAV:   8    -0.872405593187E+02   -0.21562E-04   -0.38027E-07  1096   0.752E-03    0.587E-04
DAV:   9    -0.872405612718E+02   -0.19531E-05   -0.11289E-07  1016   0.507E-03
   1 F= -.87240561E+02 E0= -.87240561E+02  d E =-.738385E-44

Electric field gradients (V/A^2)
---------------------------------------------------------------------
 ion       V_xx      V_yy      V_zz      V_xy      V_xz      V_yz
---------------------------------------------------------------------
   1      26.958    -8.537   -18.421   -22.754    -4.871     0.243
   2      -8.536    26.957   -18.420    22.755     0.244     4.871
   3      -8.537    26.958   -18.421    22.756    -0.243    -4.874
   4      26.957    -8.536   -18.421   -22.755     4.874    -0.244
   5     -17.236     5.277    11.960    -2.403     0.333   -28.747
   6     -17.234     5.275    11.960    -2.403    -0.332    28.747
   7       5.276   -17.236    11.961     2.404    28.747     0.333
   8       5.276   -17.235    11.959     2.404   -28.747    -0.334
   9       0.403     0.403    -0.807     0.001     0.004    -0.004
  10       1.013    -0.802    -0.211    -0.446    -0.001     0.002
  11      -0.802     1.013    -0.211     0.448    -0.002     0.001
  12      -0.749    -0.749     1.498     0.000    -0.005     0.005
  13      16.982    -5.109   -11.873   -47.485     2.325    51.296
  14      -5.109    16.982   -11.873    47.486    51.296    -2.324
  15      -5.109    16.982   -11.873    47.486   -51.296     2.321
  16      16.982    -5.110   -11.872   -47.485    -2.322   -51.296
```

At N1, atom 13 of the table, the tensor's principal values are 4.83, 68.83 and -73.66 V/Å². As 1 V/Å² is 10²⁰ V/m², Vzz = -7.366×10²¹ V/m², and η = |0.483 − (6.883)|/7.366 = 0.87. Its coupling is C_Q = eQVzz/h = 0.02418 × (20.44) × (-7.366) = -3.641 MHz.

| Site | Atoms | Vzz (10²¹ V/m²) | η |
| --- | --- | --- | --- |
| H1 | 4 | +3.775 ± 0.067 | 0.10 ± <0.01 |
| H2 | 4 | +3.702 ± 0.060 | 0.11 ± <0.01 |
| Li1 | 1 | -0.091 ± 0.010 | 0.00 ± <0.01 |
| Li2 | 2 | +0.101 ± 0.011 | 0.71 ± 0.08 |
| Li3 | 1 | +0.137 ± 0.012 | 0.00 ± <0.01 |
| N1 | 4 | -7.366 ± 0.050 | 0.87 ± 0.02 |

| Site | Nucleus | C_Q (MHz) | Lines with no applied or hyperfine field (MHz) |
| --- | --- | --- | --- |
| H1 | ²H | +0.261 ± 0.005 | 0.189, 0.202 |
| H2 | ²H | +0.256 ± 0.004 | 0.185, 0.199 |
| Li1 | ⁷Li | +0.088 ± 0.010 | 0.044 |
| Li2 | ⁷Li | -0.098 ± 0.010 | 0.053 |
| Li3 | ⁷Li | -0.133 ± 0.012 | 0.066 |
| N1 | ¹⁴N | -3.64 ± 0.02 | 1.94, 3.52 |

## Pictures

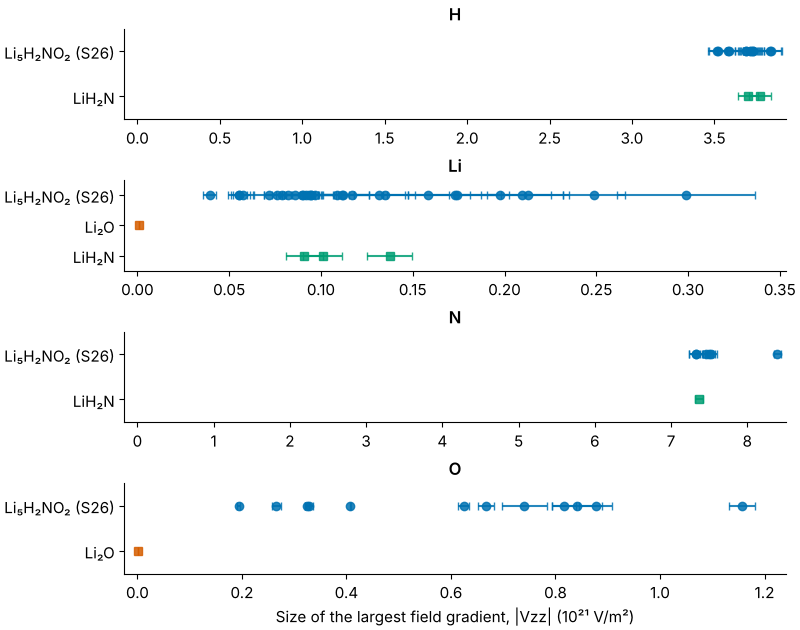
The size of the largest principal field gradient, |Vzz|, at each site of Li5H2NO2 (S26), as circles, and of its competing phases, as squares, in VASP's r²SCAN. A bar is the change to LAK. Each element has its own scale.

## Wall times

Each is the whole time from the start to the converged result. Like runs can differ several times over from one machine to another.

```
VASP, r²SCAN, field gradients, Li5H2NO2 (S26), 60 atoms, 600 eV, 5×4×2 k-points: 13.4 min on 16 virtual CPU cores (Intel(R) Xeon(R) Processor)
VASP, LAK, field gradients, Li5H2NO2 (S26), 60 atoms, 600 eV, 5×4×2 k-points: 19.7 min on 16 virtual CPU cores (Intel(R) Xeon(R) Processor)
VASP, r²SCAN, field gradients, Li2O, 3 atoms, 600 eV, 9×9×9 k-points: 0.18 min on 16 virtual CPU cores (AMD EPYC)
VASP, LAK, field gradients, Li2O, 3 atoms, 600 eV, 9×9×9 k-points: 0.13 min on 16 virtual CPU cores (AMD EPYC)
VASP, r²SCAN, field gradients, LiH2N, 16 atoms, 600 eV, 5×5×5 k-points: 3.1 min on 16 virtual CPU cores (Intel(R) Xeon(R) Processor)
VASP, LAK, field gradients, LiH2N, 16 atoms, 600 eV, 5×5×5 k-points: 0.90 min on 16 virtual CPU cores (AMD EPYC)
```

Further known sources of error: the PAW files or their frozen cores.
